# Charges and bonding: TiMn2Se4O2, polymorph S24

The nominal charges in TiMn2Se4O2 are Ti +4, Mn +4, Se -2 and O -2.

It is one ordered structure, in space group P1.

Bader's analysis divides space at the surfaces across which the electron density has no gradient, so that each nucleus has a basin. The basins were found in the density of all electrons, rebuilt from the projector-augmented waves, with the weights of Yu and Trinkle in critic2. The smooth valence density was then added up in them, since a grid can't resolve the cusps at the nuclei.

The cell has 18 atoms, and these vectors in Å, which fix the axes x, y and z and all fractional coordinates: a₁ = (3.6983, -0.0005, 0.0519); a₂ = (0.0015, 7.1103, -0.0861); a₃ = (1.0770, 1.8078, 13.8278). The density is that of r²SCAN+rVV10 in VASP at 600 eV, on a 9×5×3 mesh of k-points, and is tabulated on a grid of 64×120×240 points. A Hubbard U − J of 1.9 eV on the d shell of Mn is added, as calculated in VASP for this composition, chosen within the range tried to match HSE06's moment, and the structure is kept as it was relaxed, without a U and with the relaxation's own spins. That relaxation ended with no gap. The spins are in the lowest collinear order that was found for a cell of 18 atoms, with opposed sublattices.

```
       N       E                     dE             d eps       ncg     rms          rms(c)
DAV:   1     0.370158260540E+04    0.37016E+04   -0.71421E+04 30056   0.210E+03
DAV:   2     0.615531721253E+03   -0.30861E+04   -0.30013E+04 45536   0.127E+03
DAV:   3    -0.137953810207E+03   -0.75349E+03   -0.70784E+03 50888   0.763E+02
DAV:   4    -0.284616756499E+03   -0.14666E+03   -0.13841E+03 52224   0.427E+02
DAV:   5    -0.318208547953E+03   -0.33592E+02   -0.32499E+02 52224   0.223E+02
DAV:   6    -0.328069120540E+03   -0.98606E+01   -0.95974E+01 52224   0.130E+02    0.403E+01
DAV:   7    -0.252705174493E+03    0.75364E+02   -0.13866E+02 46976   0.172E+02    0.210E+01
DAV:   8    -0.251033070103E+03    0.16721E+01   -0.43169E+01 52224   0.734E+01    0.120E+01
DAV:   9    -0.251962826910E+03   -0.92976E+00   -0.21028E+01 52224   0.506E+01    0.595E+00
DAV:  10    -0.252678331496E+03   -0.71550E+00   -0.66344E+00 49464   0.322E+01    0.401E+00
DAV:  11    -0.252975704835E+03   -0.29737E+00   -0.29738E+00 49248   0.170E+01    0.192E+00
DAV:  12    -0.253068284341E+03   -0.92580E-01   -0.11519E+00 52208   0.126E+01    0.137E+00
DAV:  13    -0.253106063760E+03   -0.37779E-01   -0.44280E-01 51960   0.806E+00    0.694E-01
DAV:  14    -0.253124601516E+03   -0.18538E-01   -0.17724E-01 52224   0.414E+00    0.444E-01
DAV:  15    -0.253133837486E+03   -0.92360E-02   -0.82555E-02 51848   0.305E+00    0.214E-01
DAV:  16    -0.253138697898E+03   -0.48604E-02   -0.45681E-02 52200   0.190E+00    0.145E-01
DAV:  17    -0.253140302823E+03   -0.16049E-02   -0.22269E-02 51464   0.143E+00    0.816E-02
DAV:  18    -0.253141279774E+03   -0.97695E-03   -0.11149E-02 51120   0.825E-01    0.370E-02
DAV:  19    -0.253141899655E+03   -0.61988E-03   -0.59718E-03 46912   0.570E-01    0.215E-02
DAV:  20    -0.253142243473E+03   -0.34382E-03   -0.33226E-03 39368   0.381E-01    0.200E-02
DAV:  21    -0.253142421577E+03   -0.17810E-03   -0.18868E-03 36360   0.291E-01    0.862E-03
DAV:  22    -0.253142534538E+03   -0.11296E-03   -0.10815E-03 36600   0.199E-01    0.663E-03
DAV:  23    -0.253142596982E+03   -0.62444E-04   -0.60934E-04 30664   0.158E-01    0.363E-03
DAV:  24    -0.253142634789E+03   -0.37807E-04   -0.35325E-04 28536   0.111E-01    0.238E-03
DAV:  25    -0.253142655993E+03   -0.21204E-04   -0.20594E-04 26968   0.882E-02    0.140E-03
DAV:  26    -0.253142668293E+03   -0.12300E-04   -0.12042E-04 25696   0.665E-02    0.110E-03
DAV:  27    -0.253142675246E+03   -0.69536E-05   -0.70162E-05 24712   0.562E-02    0.528E-04
DAV:  28    -0.253142679484E+03   -0.42380E-05   -0.41286E-05 23704   0.432E-02
   1 F= -.25314268E+03 E0= -.25313449E+03  d E =-.163701E-01  mag=    -0.1832
```

This is critic2's table, with the atoms in order of atomic number. Volumes are in bohr³, each of 0.14818 Å³. The last column has the valence electrons in each basin, and the columns cp, ncp and mult, which label the sites, aren't used. Nor are Pop and Lap, the sums of the whole density and its Laplacian, which the cusps spoil.

```
* Integrated atomic properties
# Integrable properties 1 to 4
# Id   cp   ncp   Name  Z   mult     Volume            Pop             Lap          electrons
  1    1    1      O    8   --   8.52371583E+01  9.29218035E+00 -4.58894538E-01  7.29855590E+00
  2    2    2      O    8   --   9.77705003E+01  9.15017920E+00 -1.62061429E+00  7.16414065E+00
  3    3    3      O    8   --   8.93499798E+01  9.23210410E+00 -1.14677785E-01  7.24822881E+00
  4    4    4      O    8   --   9.49017470E+01  9.21102705E+00 -3.56321804E-02  7.18371015E+00
  5    5    5      Ti   22  --   5.53545515E+01  1.93440309E+01  7.08649787E-02  9.86449063E+00
  6    6    6      Ti   22  --   5.48344135E+01  1.92685691E+01 -3.41226822E-02  9.85588240E+00
  7    7    7      Mn   25  --   8.64361251E+01  2.33757212E+01  1.04543459E-01  1.38145400E+01
  8    8    8      Mn   25  --   7.85576549E+01  2.29850373E+01  1.25525209E+00  1.35603958E+01
  9    9    9      Mn   25  --   8.38356855E+01  3.01204348E+01 -4.23974720E-01  1.37183743E+01
  10   10   10     Mn   25  --   8.10233284E+01  2.37186226E+01  2.83093695E-01  1.37605284E+01
  11   11   11     Se   34  --   1.91715539E+02  3.34861859E+01  1.02274975E-01  5.93038503E+00
  12   12   12     Se   34  --   2.01019935E+02  3.35012336E+01 -1.56377812E-01  6.39445320E+00
  13   13   13     Se   34  --   2.23204154E+02  3.58923670E+01  5.40390327E-01  6.89771138E+00
  14   14   14     Se   34  --   2.20727832E+02  3.41317637E+01  2.26917167E-01  6.89643041E+00
  15   15   15     Se   34  --   2.13113297E+02  3.42645619E+01  9.62874096E-01  6.42822113E+00
  16   16   16     Se   34  --   1.97226231E+02  3.35464947E+01 -3.96506285E-01  6.06547294E+00
  17   17   17     Se   34  --   2.03251429E+02  3.39225358E+01 -8.03870151E-02  6.95790288E+00
  18   18   18     Se   34  --   1.97429300E+02  3.36745219E+01 -2.25023480E-01  6.96057787E+00
------------------------------------------------------------------------------------------------
  Sum                            2.45498886E+03  4.48117571E+02 -3.14007154E-12  1.56000002E+02
```

critic2 took 5.7 s, reading the grids included, with 16 threads (AMD EPYC).

The basins hold 156.000 of the cell's 156 valence electrons, and fill 363.79 of its 363.79 Å³. An atom's charge is the valence count that the calculation gives it, less the electrons N in its basin. Its radius is that of a sphere of the basin's volume.

The moments are sums of VASP's spin density in soft-edged spheres round the atoms, as large as can be without overlapping (radii Mn 0.94 Å). They miss the spin between the spheres, so they can lie below VASP's projected moments.

| Site | Atoms | Fractional position | Valence | N | Charge (e) | Volume (Å³) | Radius (Å) | Moment in a sphere (μB) |
| --- | --- | --- | --- | --- | --- | --- | --- | --- |
| Ti1 | 1 | 0.054 0.373 0.570 | 12 | 9.864 | +2.136 | 8.20 | 1.25 | -0.01 |
| Ti2 | 1 | 0.584 0.091 0.481 | 12 | 9.856 | +2.144 | 8.13 | 1.25 | 0.00 |
| Mn1 | 1 | 0.885 0.031 0.895 | 15 | 13.815 | +1.185 | 12.81 | 1.45 | +3.98 |
| Mn2 | 1 | 0.601 0.675 0.432 | 15 | 13.560 | +1.440 | 11.64 | 1.41 | -4.06 |
| Mn3 | 1 | 0.515 0.784 0.687 | 15 | 13.718 | +1.282 | 12.42 | 1.44 | +3.89 |
| Mn4 | 1 | 0.147 0.250 0.305 | 15 | 13.761 | +1.239 | 12.01 | 1.42 | -3.91 |
| Se1 | 1 | 0.379 0.843 0.109 | 6 | 5.930 | +0.070 | 28.41 | 1.89 | +0.05 |
| Se2 | 1 | 0.376 0.273 0.928 | 6 | 6.394 | -0.394 | 29.79 | 1.92 | -0.05 |
| Se3 | 1 | 0.654 0.485 0.286 | 6 | 6.898 | -0.898 | 33.08 | 1.99 | +0.09 |
| Se4 | 1 | 0.006 0.536 0.720 | 6 | 6.896 | -0.896 | 32.71 | 1.98 | -0.09 |
| Se5 | 1 | 0.362 0.782 0.953 | 6 | 6.428 | -0.428 | 31.58 | 1.96 | -0.03 |
| Se6 | 1 | 0.428 0.192 0.091 | 6 | 6.066 | -0.066 | 29.23 | 1.91 | +0.03 |
| Se7 | 1 | 0.004 0.021 0.716 | 6 | 6.958 | -0.958 | 30.12 | 1.93 | -0.09 |
| Se8 | 1 | 0.650 0.992 0.311 | 6 | 6.961 | -0.961 | 29.26 | 1.91 | +0.03 |
| O1 | 1 | 0.090 0.172 0.466 | 6 | 7.299 | -1.299 | 12.63 | 1.44 | -0.03 |
| O2 | 1 | 0.564 0.861 0.540 | 6 | 7.164 | -1.164 | 14.49 | 1.51 | 0.00 |
| O3 | 1 | 0.556 0.301 0.564 | 6 | 7.248 | -1.248 | 13.24 | 1.47 | -0.01 |
| O4 | 1 | 0.083 0.575 0.483 | 6 | 7.184 | -1.184 | 14.06 | 1.50 | -0.03 |

For an error bar the charges were found again in r²SCAN+U with lighter settings: 500 eV, a 3×2×1 mesh, a grid of 54×100×192 points and no rVV10.

```
* Integrated atomic properties
# Integrable properties 1 to 4
# Id   cp   ncp   Name  Z   mult     Volume            Pop             Lap          electrons
  1    1    1      O    8   --   8.52554975E+01  9.27529608E+00 -4.67418594E-02  7.29741822E+00
  2    2    2      O    8   --   9.74638985E+01  9.12344622E+00  1.40437881E-01  7.15884477E+00
  3    3    3      O    8   --   8.95162995E+01  9.28264645E+00  2.62483091E-01  7.24693981E+00
  4    4    4      O    8   --   9.50261925E+01  9.13498003E+00 -5.14429527E-02  7.18369440E+00
  5    5    5      Ti   22  --   5.54278598E+01  1.91671355E+01 -2.27140127E-01  9.86881220E+00
  6    6    6      Ti   22  --   5.49586424E+01  1.90524349E+01 -5.81958568E-02  9.86186962E+00
  7    7    7      Mn   25  --   8.61004388E+01  2.57440651E+01  3.25163222E-01  1.38032635E+01
  8    8    8      Mn   25  --   7.84204978E+01  2.24623217E+01  1.21834907E-01  1.35568998E+01
  9    9    9      Mn   25  --   8.37329339E+01  2.33690098E+01 -3.66917340E-01  1.37146946E+01
  10   10   10     Mn   25  --   8.09791111E+01  2.33145415E+01  1.27782765E-01  1.37547139E+01
  11   11   11     Se   34  --   1.91736292E+02  3.26068579E+01  1.15030258E-01  5.93553635E+00
  12   12   12     Se   34  --   2.01424297E+02  3.37259015E+01 -2.84388568E-01  6.40423010E+00
  13   13   13     Se   34  --   2.22972120E+02  3.34806289E+01  1.75990167E-01  6.88714933E+00
  14   14   14     Se   34  --   2.20761977E+02  3.34143395E+01  4.30910511E-02  6.90017749E+00
  15   15   15     Se   34  --   2.13442114E+02  3.34543156E+01  1.91036150E-01  6.43538797E+00
  16   16   16     Se   34  --   1.97105412E+02  3.27719264E+01  2.24159180E-01  6.07162521E+00
  17   17   17     Se   34  --   2.03159412E+02  3.36887545E+01 -4.07120456E-01  6.95795121E+00
  18   18   18     Se   34  --   1.97505865E+02  3.45107260E+01 -2.85061512E-01  6.96079284E+00
------------------------------------------------------------------------------------------------
  Sum                            2.45498886E+03  4.37579327E+02 -6.72795153E-13  1.56000001E+02
```

critic2 took 3.5 s, reading the grids included, with 16 threads (Intel(R) Xeon(R) Processor).

The error bar is the size of the change in each element's mean. It covers the settings, but neither the functional nor the choice of how to divide space.

| Element | First run (e) | Lighter settings (e) | ± |
| --- | --- | --- | --- |
| Ti | +2.140 | +2.135 | 0.005 |
| Mn | +1.287 | +1.293 | 0.006 |
| Se | -0.566 | -0.569 | 0.003 |
| O | -1.224 | -1.222 | 0.002 |

Hirshfeld's rule divides space otherwise. It shares the density at each point among the atoms in proportion to their free, neutral densities, and usually gives smaller charges. Here it was applied to the smooth valence density of the first run.

```
* Integrated atomic properties
# Integrable properties 1 to 4
# Id   cp   ncp   Name  Z   mult     Volume            Pop             Lap          electrons
  1    1    1      O    8   --   5.08306262E+01  8.31932678E+00 -2.59420731E+00  6.32821218E+00
  2    2    2      O    8   --   5.71771011E+01  8.28845386E+00 -2.24507289E+00  6.30529902E+00
  3    3    3      O    8   --   5.38711659E+01  8.32405677E+00 -2.43989765E+00  6.34210757E+00
  4    4    4      O    8   --   5.62639365E+01  8.33859332E+00 -2.27547280E+00  6.31436894E+00
  5    5    5      Ti   22  --   1.31513819E+02  2.10259926E+01  3.83142043E+00  1.15249227E+01
  6    6    6      Ti   22  --   1.24618463E+02  2.09379529E+01  3.85395594E+00  1.15082315E+01
  7    7    7      Mn   25  --   1.45723560E+02  2.44431761E+01  1.15863374E+00  1.48302734E+01
  8    8    8      Mn   25  --   1.38416930E+02  2.41066749E+01  2.24044693E+00  1.46580089E+01
  9    9    9      Mn   25  --   1.40726551E+02  3.11899331E+01  1.39410162E+00  1.47440957E+01
  10   10   10     Mn   25  --   1.36851124E+02  2.47828051E+01  1.27049201E+00  1.47767331E+01
  11   11   11     Se   34  --   1.92913252E+02  3.34875800E+01 -3.35822812E-02  5.93353716E+00
  12   12   12     Se   34  --   1.84411119E+02  3.31362263E+01 -3.67254575E-01  6.04825227E+00
  13   13   13     Se   34  --   1.77548867E+02  3.51435490E+01 -6.99304174E-01  6.18600227E+00
  14   14   14     Se   34  --   1.74384975E+02  3.33782503E+01 -7.77650818E-01  6.17889698E+00
  15   15   15     Se   34  --   1.90402213E+02  3.38740193E+01 -4.27137998E-01  6.05587363E+00
  16   16   16     Se   34  --   1.88027089E+02  3.34389687E+01 -1.96842072E-01  5.96227218E+00
  17   17   17     Se   34  --   1.55218045E+02  3.30725443E+01 -8.65004693E-01  6.14715070E+00
  18   18   18     Se   34  --   1.56090026E+02  3.28294680E+01 -8.27623417E-01  6.15576366E+00
------------------------------------------------------------------------------------------------
  Sum                            2.45498886E+03  4.48117571E+02 -1.88652316E-10  1.56000002E+02
```

critic2 took 8.5 s, reading the grids included, with 16 threads (AMD EPYC).

| Element | Valence | Mean N | Hirshfeld charge (e) | Bader charge (e) |
| --- | --- | --- | --- | --- |
| Ti | 12 | 11.517 | +0.483 | +2.140 |
| Mn | 15 | 14.752 | +0.248 | +1.287 |
| Se | 6 | 6.083 | -0.083 | -0.566 |
| O | 6 | 6.322 | -0.323 | -1.224 |

The nominal charges are oxidation states that were assumed with the composition, and not calculated, so they need not be this structure's. Against them the mean Bader charges are Ti +2.14 for +4 (53%), Mn +1.29 for +4 (32%), Se -0.57 for -2 (28%) and O -1.22 for -2 (61%).

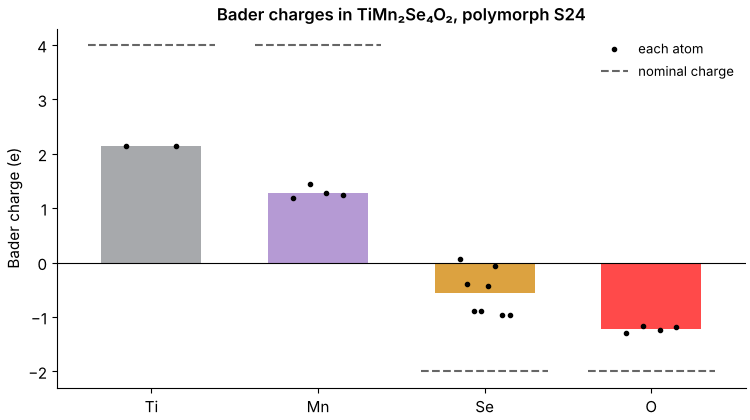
The Bader charge of each atom (dots) and each element's mean (bars), with the assumed nominal charges (dashed).

Neighbours are pairs with no third atom in the sphere that they span, and within 1.2 times either atom's nearest distance, with each distance scaled by the two covalent radii. A contact with under a fifth of the density of the densest one between the same elements is left out, as is one whose line dips twice. Along each pair's straight line the density of all electrons was interpolated, and its least value found. That lies close to the bond critical point of an unbent bond. It is low where closed shells touch, and higher where electrons are shared. Its place divides the distance into two radii.

| Pair | Distance (Å) | In the cell | Least density (e/Å³) | First radius (Å) | Second radius (Å) |
| --- | --- | --- | --- | --- | --- |
| Ti2–O2 | 1.736 | 1 | 1.296 | 0.89 | 0.85 |
| Ti1–O4 | 1.761 | 1 | 1.213 | 0.90 | 0.86 |
| Ti1–O3 | 1.924 | 2 | 0.760 | 0.96 | 0.96 |
| Ti2–O1 | 1.940 | 1 | 0.737 | 0.97 | 0.97 |
| Ti2–O1 | 1.943 | 1 | 0.730 | 0.97 | 0.97 |
| Ti2–O3 | 1.993 | 1 | 0.650 | 1.00 | 1.00 |
| Ti1–O1 | 2.148 | 1 | 0.444 | 1.05 | 1.10 |
| Se1–Se5 | 2.289 | 1 | 0.743 | 1.14 | 1.14 |
| Se2–Se6 | 2.312 | 1 | 0.713 | 1.13 | 1.18 |
| Se1–Se6 | 2.470 | 1 | 0.563 | 1.24 | 1.24 |
| Mn3–O2 | 2.067 | 1 | 0.478 | 1.01 | 1.05 |
| Mn2–O4 | 2.078 | 2 | 0.470 | 1.02 | 1.06 |
| Mn2–O2 | 2.113 | 1 | 0.434 | 1.04 | 1.08 |
| Mn4–O1 | 2.253 | 1 | 0.317 | 1.10 | 1.15 |
| Mn4–Se3 | 2.482 | 1 | 0.430 | 1.12 | 1.37 |
| Mn4–Se3 | 2.486 | 1 | 0.428 | 1.12 | 1.37 |
| Mn1–Se7 | 2.514 | 1 | 0.390 | 1.11 | 1.41 |
| Mn3–Se4 | 2.557 | 1 | 0.371 | 1.13 | 1.43 |
| Mn3–Se7 | 2.557 | 1 | 0.374 | 1.13 | 1.43 |
| Mn3–Se4 | 2.565 | 1 | 0.365 | 1.13 | 1.44 |
| Mn2–Se3 | 2.566 | 1 | 0.356 | 1.13 | 1.44 |
| Mn3–Se7 | 2.567 | 1 | 0.367 | 1.13 | 1.44 |
| Mn4–Se8 | 2.591 | 1 | 0.340 | 1.14 | 1.45 |
| Mn1–Se2 | 2.593 | 1 | 0.348 | 1.14 | 1.45 |
| Mn1–Se2 | 2.604 | 1 | 0.340 | 1.15 | 1.46 |
| Mn4–Se8 | 2.614 | 1 | 0.326 | 1.15 | 1.46 |
| Mn1–Se5 | 2.615 | 1 | 0.332 | 1.15 | 1.46 |
| Mn1–Se5 | 2.630 | 1 | 0.322 | 1.16 | 1.47 |
| Mn2–Se8 | 2.651 | 1 | 0.295 | 1.17 | 1.48 |
| Ti1–Se4 | 2.510 | 1 | 0.451 | 1.13 | 1.38 |
| Ti2–Se8 | 2.559 | 1 | 0.407 | 1.15 | 1.41 |
| Ti1–Se7 | 3.040 | 1 | 0.143 | 1.31 | 1.73 |

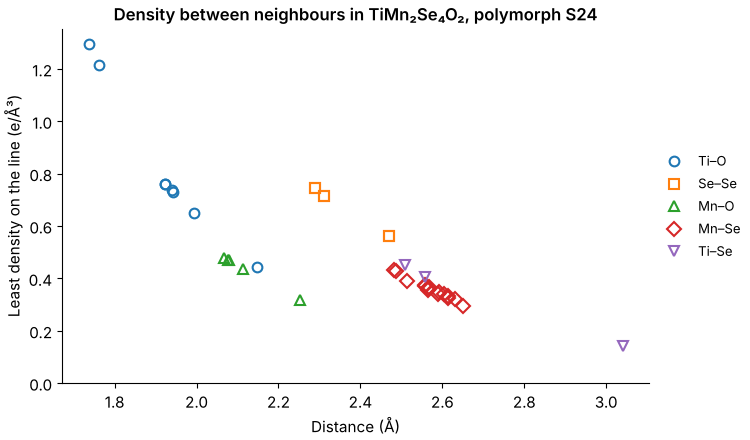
The least electron density on the straight line between each pair of neighbours, against their distance.

This is the density in e/Å³ along the densest contact of each pair of elements, against the share of the way from the first atom to the second.

| Share | Ti–O, 1.74 Å | Se–Se, 2.29 Å | Mn–O, 2.07 Å | Mn–Se, 2.48 Å | Ti–Se, 2.51 Å |
| --- | --- | --- | --- | --- | --- |
| 0.15 | 19.3 | 31.7 | 21.2 | 16.1 | 9.82 |
| 0.20 | 10.2 | 8.66 | 13.2 | 7.66 | 6.04 |
| 0.25 | 7.75 | 2.86 | 6.73 | 3.18 | 3.01 |
| 0.30 | 5.27 | 1.46 | 3.19 | 1.37 | 1.43 |
| 0.35 | 3.33 | 1.04 | 1.54 | 0.703 | 0.749 |
| 0.40 | 2.14 | 0.867 | 0.818 | 0.478 | 0.505 |
| 0.45 | 1.52 | 0.776 | 0.537 | 0.43 | 0.451 |
| 0.50 | 1.3 | 0.743 | 0.478 | 0.465 | 0.485 |
| 0.55 | 1.37 | 0.768 | 0.555 | 0.552 | 0.573 |
| 0.60 | 1.68 | 0.851 | 0.762 | 0.693 | 0.716 |
| 0.65 | 2.23 | 1.02 | 1.15 | 0.9 | 0.92 |
| 0.70 | 3.08 | 1.43 | 1.79 | 1.24 | 1.24 |
| 0.75 | 4.26 | 2.84 | 2.81 | 2.11 | 2.05 |
| 0.80 | 5.74 | 8.66 | 4.33 | 5.78 | 5.47 |
| 0.85 | 7.76 | 31.7 | 6.27 | 22.9 | 21.8 |

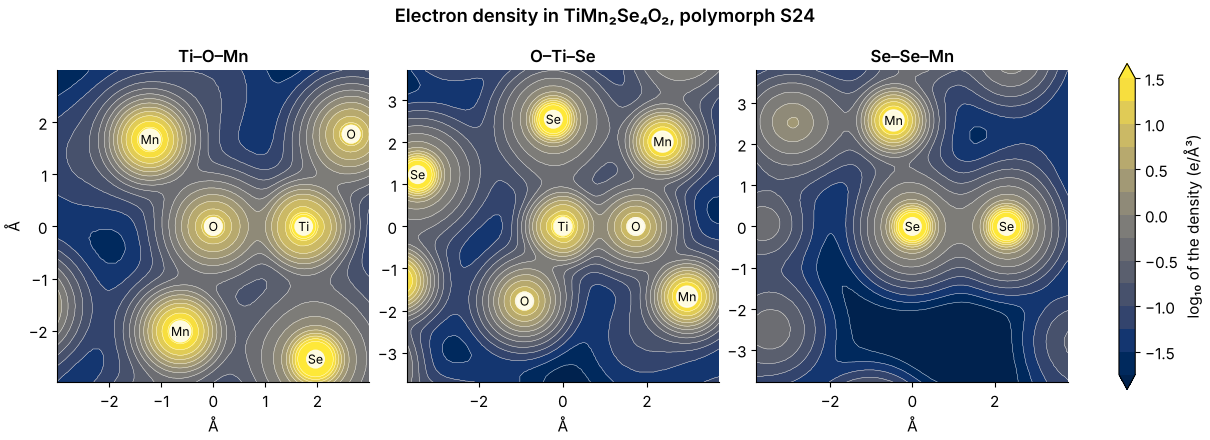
The density of all electrons in planes through Ti–O–Mn, O–Ti–Se and Se–Se–Mn, with contours a quarter of a decade apart. Atoms within 0.35 Å of a plane are labelled.

The electron localisation function, ELF, is near 1 where electrons pair, 0.5 in a uniform gas, and near 0 between closed shells. It was found from the smooth valence orbitals, as the mean of the two spins', on a grid of 24×48×84 points, so it is only qualitative near a nucleus, and means nothing inside the cores. These are its values along the same lines.

| Share | Ti–O | Se–Se | Mn–O | Mn–Se | Ti–Se |
| --- | --- | --- | --- | --- | --- |
| 0.25 | 0.78 | 0.67 | 0.70 | 0.58 | 0.76 |
| 0.30 | 0.76 | 0.73 | 0.60 | 0.34 | 0.55 |
| 0.35 | 0.64 | 0.76 | 0.37 | 0.18 | 0.31 |
| 0.40 | 0.46 | 0.77 | 0.16 | 0.20 | 0.25 |
| 0.45 | 0.31 | 0.77 | 0.10 | 0.40 | 0.41 |
| 0.50 | 0.30 | 0.76 | 0.19 | 0.63 | 0.65 |
| 0.55 | 0.45 | 0.76 | 0.39 | 0.77 | 0.81 |
| 0.60 | 0.65 | 0.75 | 0.63 | 0.84 | 0.87 |
| 0.65 | 0.78 | 0.72 | 0.79 | 0.86 | 0.88 |
| 0.70 | 0.81 | 0.68 | 0.84 | 0.85 | 0.86 |
| 0.75 | 0.78 | 0.61 | 0.84 | 0.81 | 0.82 |

| Pair | Mean ELF where the density is least |
| --- | --- |
| Ti–O | 0.23 |
| Se–Se | 0.74 |
| Mn–O | 0.15 |
| Mn–Se | 0.34 |
| Ti–Se | 0.30 |

Its maxima above 0.6 that lie over 0.45 Å from every nucleus mark bonding pairs, lone pairs, or the closed outer shell of an anion or a cation. One this close to a heavy atom can lie inside its core. In a void with almost no density the function is unreliable. Those over 0.5 Å beyond the nearest atom's covalent radius aren't listed. This is the highest beside each site.

| Nearest site | ELF | Fractional position | Distance (Å) | Next nearest | Its distance (Å) |
| --- | --- | --- | --- | --- | --- |
| Se6 | 0.95 | 0.667 0.208 0.095 | 0.90 | Se2 | 2.66 |
| Se1 | 0.95 | 0.167 0.833 0.131 | 0.81 | Se5 | 2.60 |
| Se2 | 0.94 | 0.375 0.396 0.917 | 0.87 | Se6 | 2.71 |
| Se5 | 0.93 | 0.375 0.667 0.952 | 0.82 | Se1 | 2.66 |
| Se4 | 0.92 | 0.000 0.479 0.774 | 0.81 | Se2 | 2.92 |
| Se3 | 0.92 | 0.667 0.542 0.226 | 0.89 | Se1 | 2.81 |
| Se7 | 0.91 | 0.000 0.125 0.667 | 0.95 | Ti1 | 2.09 |
| Se8 | 0.90 | 0.667 0.938 0.262 | 0.82 | Se1 | 2.62 |
| Ti1 | 0.86 | 0.042 0.312 0.595 | 0.53 | O3 | 1.89 |
| Ti2 | 0.86 | 0.583 0.167 0.464 | 0.57 | O3 | 1.78 |
| O2 | 0.85 | 0.542 0.792 0.571 | 0.62 | Mn3 | 1.61 |
| O4 | 0.85 | 0.167 0.646 0.464 | 0.61 | Mn2 | 1.63 |
| O1 | 0.85 | 0.083 0.250 0.476 | 0.59 | Ti1 | 1.65 |
| O3 | 0.85 | 0.667 0.292 0.595 | 0.62 | Ti1 | 1.54 |
| Mn1 | 0.72 | 0.875 0.021 0.929 | 0.46 | Se5 | 2.49 |
| Mn4 | 0.72 | 0.125 0.271 0.274 | 0.45 | Se3 | 2.32 |
| Mn3 | 0.71 | 0.542 0.792 0.655 | 0.46 | O2 | 1.62 |

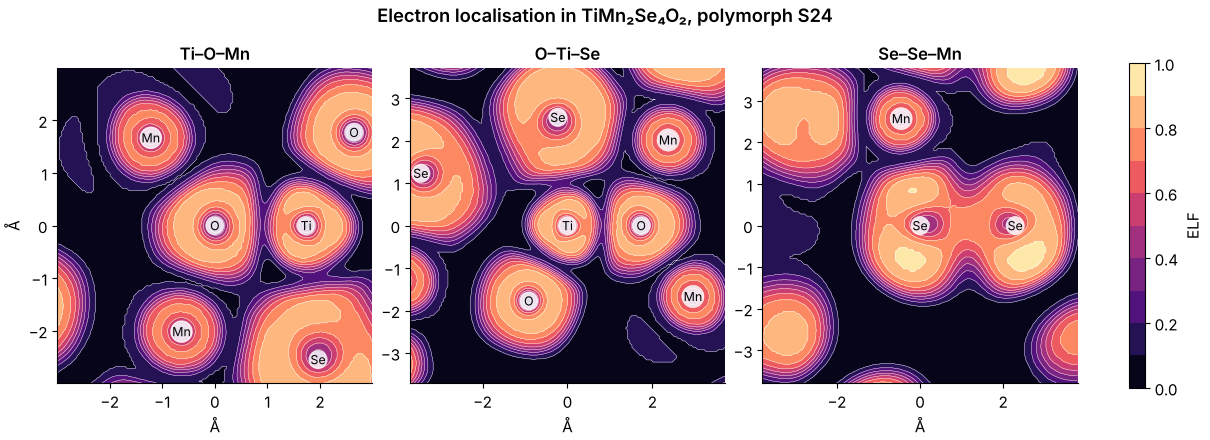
The electron localisation function of the valence electrons in planes through Ti–O–Mn, O–Ti–Se and Se–Se–Mn. Atoms within 0.35 Å of a plane are labelled, and values inside their cores mean nothing. Any specks or ragged edges where the density is low are numerical noise.

VASP averages an electron's electrostatic energy in the smooth density over a small sphere round each nucleus. Between atoms of one element, a lower energy tends to bind the core electrons more tightly. It isn't a core level, which also feels exchange and correlation, and the true shape of the atom's own shells inside its sphere. So calculated core levels can split by more or less. These are VASP's values in eV, with the atoms in order of atomic number.

```
 average (electrostatic) potential at core
       1-121.5284       2-121.2886       3-121.4531       4-121.1073       5-107.0481
       6-107.1284       7 -95.5324       8 -95.3611       9 -95.6735      10 -95.8758
      11 -59.7815      12 -59.0004      13 -58.1594      14 -58.1554      15 -59.0608
      16 -59.7005      17 -58.1922      18 -58.6834
```

| Site | Energy at the core (eV) | Below the element's mean (eV) | Madelung potential of the Bader charges (V) | Of the nominal charges (V) |
| --- | --- | --- | --- | --- |
| Ti1 | -107.048 | -0.04 | -20.92 | -11.88 |
| Ti2 | -107.128 | +0.04 | -20.26 | -8.97 |
| Mn1 | -95.532 | -0.08 | -9.30 | -47.53 |
| Mn2 | -95.361 | -0.25 | -13.54 | -11.15 |
| Mn3 | -95.674 | +0.06 | -11.97 | -15.67 |
| Mn4 | -95.876 | +0.27 | -10.41 | -25.92 |
| Se1 | -59.782 | +0.94 | -2.70 | -21.99 |
| Se2 | -59.000 | +0.16 | +2.69 | -7.45 |
| Se3 | -58.159 | -0.68 | +8.05 | +22.11 |
| Se4 | -58.155 | -0.69 | +7.94 | +30.42 |
| Se5 | -59.061 | +0.22 | +3.47 | -8.62 |
| Se6 | -59.700 | +0.86 | -0.81 | -19.90 |
| Se7 | -58.192 | -0.65 | +9.10 | +35.37 |
| Se8 | -58.683 | -0.16 | +9.62 | +25.89 |
| O1 | -121.528 | +0.18 | +19.94 | +61.46 |
| O2 | -121.289 | -0.06 | +16.53 | +61.24 |
| O3 | -121.453 | +0.11 | +18.74 | +58.80 |
| O4 | -121.107 | -0.24 | +16.78 | +60.06 |

The Madelung potentials are Ewald sums over point charges at the other nuclei. A higher one binds electrons more tightly, but it leaves out the atom's own charge and the shapes of its neighbours, so it need not follow small shifts. Their energy, E = ½ Σ qV, is -7.51 eV per atom with the Bader charges and -29.98 with the nominal ones.
